# Thermal conductivity of the lattice: Fr5Hg, polymorph S147

The DFT runs are in VASP (r²SCAN+rVV10).

Fr5Hg is treated as an alloy, with no charges.

The potential here is PET-MAD (pet-mad-s v1.6.0), an open one that learned r²SCAN and covers these elements. It has no spin–orbit coupling, and no bar covers that. Fr is given a mass of 223.02, and the heat and damage of radioactive decay are left out.

Phonons carry heat in two ways. Each mode travels as a particle until it is scattered, which gives κ = Σ c·v·v·τ/V from its heat capacity c, group velocity v and lifetime τ. Where branches lie closer together than their widths, heat also passes between them like a wave. That second part, the coherence, comes from the terms of the Green–Kubo formula that join two different branches at one wave vector, each weighted by a Lorentzian of their difference in frequency with the sum of their widths. It is negligible in simple crystals, but its share grows with temperature, and it can dominate in large or soft cells. Both need the modes' widths, and so the cubic part of the energy.

## Polymorph S147

The structure (12 atoms in the primitive cell) is at rest in the potential, and its harmonic constants come from a supercell of 144 atoms.

### How anharmonic it is

Six supercells were drawn at each temperature from the harmonic phonons' own distribution of displacements, with zero-point motion and without modes under 0.3 THz. The measure is the rms of the force that the harmonic constants miss, over the rms of the whole force. Perturbation theory is taken here to be rough where that passes 0.4.

| T (K) | All atoms | Hg | Fr |
| --- | --- | --- | --- |
| 100 | 0.613 | 0.497 | 0.666 |
| 300 | 0.872 | 0.814 | 0.986 |
| 600 | 0.950 | 0.932 | 1.089 |

### Third-order force constants

Each atom of the primitive cell was moved by ±0.03 Å along each axis, together with each atom within 6.90 Å of it, in a supercell of 108 atoms. That took 7,200 supercells. From the force F on a third atom, Φ = −[F(+,+) − F(+,−) − F(−,+) + F(−,−)]/(4h²), where h is the step. The constants were kept for the 2,160 ordered sets of three atoms, the first in the primitive cell, that all lie within that range of one another. They should not depend on the order of the three, and averaging over the orders changed them by 1.55%. They should also sum to zero over any one atom, since moving the whole crystal costs nothing. The cut-off breaks that rule slightly, and restoring it changed them by 8.24%.

### Widths

A mode decays into two others, or merges with one, at a rate given by the golden rule, and its width is that rate over 2π. The sum runs over a mesh of 1200 wave vectors, of which 602 are distinct, with tetrahedra for the conservation of energy. Natural isotopes add a width that doesn't depend on temperature. Widths here are full widths in THz, and a lifetime is τ = 1/(2π × width). These are the optical modes at Γ. The rule fails for a mode that is wider than its frequency, and overstates the isotopes' width in a flat branch.

| Mode | THz | Width at 100 K | 300 K | 600 K | From isotopes | Lifetime at 300 K (ps) |
| --- | --- | --- | --- | --- | --- | --- |
| 4 | 0.20 | 0.0062 | 0.0186 | 0.0373 | 0.0000 | 8.55 |
| 5 | 0.26 | 0.0081 | 0.0247 | 0.0494 | 0.0000 | 6.45 |
| 6 | 0.26 | 0.0065 | 0.0196 | 0.0392 | 0.0000 | 8.12 |
| 7 | 0.32 | 0.0139 | 0.0430 | 0.0863 | 0.0000 | 3.70 |
| 8 | 0.39 | 0.0353 | 0.1080 | 0.2164 | 0.0000 | 1.47 |
| 9 | 0.43 | 0.0140 | 0.0427 | 0.0854 | 0.0000 | 3.73 |
| 10 | 0.47 | 0.0205 | 0.0623 | 0.1249 | 0.0000 | 2.55 |
| 11 | 0.48 | 0.0136 | 0.0414 | 0.0829 | 0.0000 | 3.85 |
| 12 | 0.56 | 0.0419 | 0.1296 | 0.2599 | 0.0000 | 1.23 |
| 13 | 0.62 | 0.0256 | 0.0774 | 0.1550 | 0.0000 | 2.05 |
| 14 | 0.62 | 0.0365 | 0.1125 | 0.2257 | 0.0000 | 1.41 |
| 15 | 0.62 | 0.0190 | 0.0580 | 0.1161 | 0.0000 | 2.75 |
| 16 | 0.71 | 0.0388 | 0.1174 | 0.2351 | 0.0000 | 1.36 |
| 17 | 0.72 | 0.0117 | 0.0353 | 0.0706 | 0.0000 | 4.51 |
| 18 | 0.75 | 0.0538 | 0.1638 | 0.3281 | 0.0000 | 0.971 |
| 19 | 0.80 | 0.0432 | 0.1325 | 0.2656 | 0.0000 | 1.20 |
| 20 | 0.86 | 0.0661 | 0.2023 | 0.4053 | 0.0000 | 0.787 |
| 21 | 0.94 | 0.0703 | 0.2152 | 0.4312 | 0.0000 | 0.740 |
| 22 | 0.96 | 0.0804 | 0.2437 | 0.4880 | 0.0000 | 0.653 |
| 23 | 0.99 | 0.0815 | 0.2487 | 0.4983 | 0.0000 | 0.640 |
| 24 | 1.00 | 0.0944 | 0.2868 | 0.5744 | 0.0000 | 0.555 |
| 25 | 1.07 | 0.1337 | 0.4060 | 0.8129 | 0.0000 | 0.392 |
| 26 | 1.08 | 0.2503 | 0.7503 | overdamped | 0.0002 | 0.212 |
| 27 | 1.18 | 0.0567 | 0.1710 | 0.3422 | 0.0001 | 0.930 |
| 28 | 1.22 | 0.0466 | 0.1401 | 0.2803 | 0.0001 | 1.14 |
| 29 | 1.27 | 0.0148 | 0.0443 | 0.0885 | 0.0001 | 3.58 |
| 30 | 1.36 | 0.2188 | 0.6535 | 1.3065 | 0.0003 | 0.243 |
| 31 | 1.37 | 0.2542 | 0.7692 | overdamped | 0.0000 | 0.207 |
| 32 | 1.58 | 0.3392 | 1.0276 | overdamped | 0.0000 | 0.155 |
| 33 | 1.81 | 0.2134 | 0.6381 | 1.2757 | 0.0000 | 0.249 |
| 34 | 2.01 | 0.2242 | 0.6657 | 1.3300 | 0.0000 | 0.239 |
| 35 | 2.23 | 0.2814 | 0.8302 | 1.6578 | 0.0000 | 0.192 |
| 36 | 2.42 | 0.4904 | 1.4428 | overdamped | 0.0000 | 0.110 |

Over the whole mesh at 300 K, with the branches numbered by frequency and the means weighted by heat capacity:

| Branch | Mean THz | Heat capacity (kJ/(m³ K)) | Mean speed (km/s) | Mean width (THz) | Particle conductivity (mW/(m K)) |
| --- | --- | --- | --- | --- | --- |
| 1 | 0.23 | 10.4 | 0.317 | 0.1017 | 0.8 |
| 2 | 0.30 | 10.8 | 0.346 | 0.1117 | 1.1 |
| 3 | 0.34 | 10.9 | 0.391 | 0.1149 | 2.0 |
| 4 | 0.38 | 10.9 | 0.369 | 0.1265 | 1.4 |
| 5 | 0.41 | 10.9 | 0.398 | 0.1414 | 1.6 |
| 6 | 0.44 | 10.9 | 0.396 | 0.1348 | 1.3 |
| 7 | 0.47 | 10.9 | 0.434 | 0.1496 | 1.5 |
| 8 | 0.50 | 10.9 | 0.428 | 0.1565 | 1.2 |
| 9 | 0.54 | 10.9 | 0.440 | 0.1617 | 1.2 |
| 10 | 0.58 | 10.9 | 0.452 | 0.1897 | 1.1 |
| 11 | 0.61 | 10.9 | 0.458 | 0.1792 | 1.2 |
| 12 | 0.64 | 10.9 | 0.439 | 0.2019 | 0.9 |
| 13 | 0.67 | 10.9 | 0.407 | 0.1959 | 0.9 |
| 14 | 0.71 | 10.9 | 0.381 | 0.2123 | 0.7 |
| 15 | 0.73 | 10.9 | 0.331 | 0.2180 | 0.5 |
| 16 | 0.76 | 10.9 | 0.313 | 0.2247 | 0.5 |
| 17 | 0.80 | 10.9 | 0.313 | 0.2416 | 0.4 |
| 18 | 0.83 | 10.9 | 0.270 | 0.2377 | 0.3 |
| 19 | 0.87 | 10.9 | 0.210 | 0.2532 | 0.2 |
| 20 | 0.91 | 10.9 | 0.243 | 0.2610 | 0.3 |
| 21 | 0.95 | 10.9 | 0.234 | 0.3462 | 0.2 |
| 22 | 1.00 | 10.9 | 0.266 | 0.3460 | 0.2 |
| 23 | 1.05 | 10.9 | 0.298 | 0.3293 | 0.3 |
| 24 | 1.10 | 10.8 | 0.333 | 0.3039 | 0.4 |
| 25 | 1.15 | 10.8 | 0.360 | 0.3631 | 0.4 |
| 26 | 1.20 | 10.8 | 0.380 | 0.3821 | 0.3 |
| 27 | 1.25 | 10.8 | 0.308 | 0.3781 | 0.2 |
| 28 | 1.31 | 10.8 | 0.330 | 0.4878 | 0.2 |
| 29 | 1.39 | 10.8 | 0.336 | 0.5021 | 0.2 |
| 30 | 1.46 | 10.8 | 0.347 | 0.5945 | 0.2 |
| 31 | 1.55 | 10.8 | 0.580 | 0.6467 | 0.4 |
| 32 | 1.69 | 10.8 | 0.680 | 0.6813 | 0.6 |
| 33 | 1.81 | 10.8 | 0.467 | 0.6150 | 0.3 |
| 34 | 1.96 | 10.8 | 0.170 | 0.7103 | 0.0 |
| 35 | 2.16 | 10.8 | 0.118 | 0.8993 | 0.0 |
| 36 | 2.31 | 10.8 | 0.166 | 1.0538 | 0.0 |

The heat capacity comes to 0.390 MJ/(m³ K), and the last column to 0.0230 W/(m K). The mean mode moves at 0.35 km/s and has a width of 0.34 THz, against a mean spacing between branches of 2.42/36 = 0.067 THz. Weighted by the particle conductivity, the median speed is 0.70 km/s, the median lifetime 1.3 ps and the median mean free path 0.81 nm.

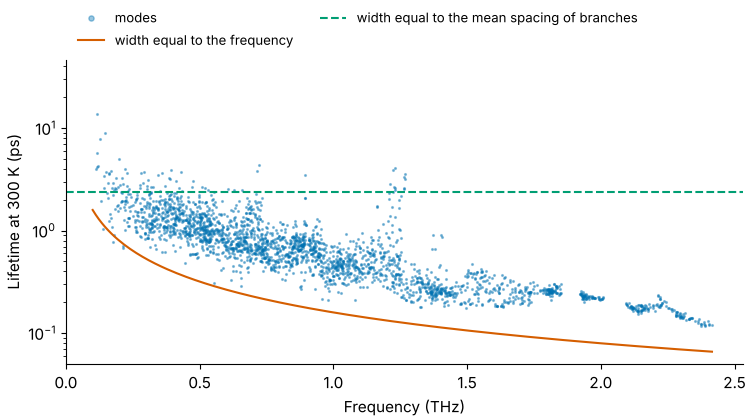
The lifetimes at 300 K of 2,500 modes of S147, picked at random from the mesh's distinct wave vectors. Modes below the dashed line overlap their neighbours, as do some above it where branches crowd. Below the solid line a mode would hardly oscillate, and 4 of those drawn lie there.

### The conductivity

Conductivities are in W/(m K). x, y and z are the Cartesian axes in which the conventional cell's unit vectors are a = (1.000, 0.007, −0.021), b = (−0.015, −1.000, 0.001), c = (0.015, −0.008, −1.000).

| T (K) | xx | yy | zz | yz | xz | xy | Mean as particles | Mean between branches | Mean in total | Width ÷ frequency, capped at 100%, mean by heat capacity |
| --- | --- | --- | --- | --- | --- | --- | --- | --- | --- | --- |
| 50 | 0.140 | 0.121 | 0.449 | 0.048 | −0.070 | −0.031 | 0.138 | 0.098 | 0.237 | 5.5% |
| 100 | 0.103 | 0.083 | 0.334 | 0.044 | −0.066 | −0.027 | 0.069 | 0.104 | 0.173 | 11.1% |
| 150 | 0.084 | 0.066 | 0.275 | 0.037 | −0.057 | −0.023 | 0.046 | 0.096 | 0.142 | 16.8% |
| 200 | 0.073 | 0.057 | 0.235 | 0.032 | −0.050 | −0.020 | 0.034 | 0.087 | 0.122 | 22.4% |
| 300 | 0.058 | 0.045 | 0.186 | 0.025 | −0.039 | −0.016 | 0.023 | 0.074 | 0.096 | 33.6% |
| 400 | 0.049 | 0.038 | 0.156 | 0.021 | −0.033 | −0.013 | 0.017 | 0.064 | 0.081 | 44.7% |
| 500 | 0.043 | 0.034 | 0.135 | 0.018 | −0.029 | −0.012 | 0.014 | 0.057 | 0.071 | 55.6% |
| 600 | 0.039 | 0.030 | 0.120 | 0.016 | −0.025 | −0.010 | 0.011 | 0.051 | 0.063 | 65.9% |
| 750 | 0.033 | 0.026 | 0.103 | 0.014 | −0.022 | −0.009 | 0.009 | 0.045 | 0.054 | 78.6% |
| 900 | 0.029 | 0.023 | 0.090 | 0.012 | −0.019 | −0.008 | 0.008 | 0.040 | 0.047 | 86.9% |

At 300 K the principal values are 0.0346, 0.0525 and 0.202, and the terms between branches give 76% of the mean. From 300 to 600 K the mean goes as T to the power −0.62, where particles with a classical heat capacity would give −1. The value at 50 K hangs on few modes, and is the least sure.

With the heat capacity C, the mean conductivity gives the diffusivity κ/C, which sets how fast a change of temperature spreads, and the effusivity √(κC), which sets how much heat a surface takes up.

| T (K) | κ (W/(m K)) | C (MJ/(m³ K)) | Diffusivity (mm²/s) | Effusivity (W √s/(m² K)) |
| --- | --- | --- | --- | --- |
| 100 | 0.173 | 0.382 | 0.454 | 260 |
| 300 | 0.0965 | 0.390 | 0.247 | 190 |
| 600 | 0.0629 | 0.391 | 0.161 | 160 |

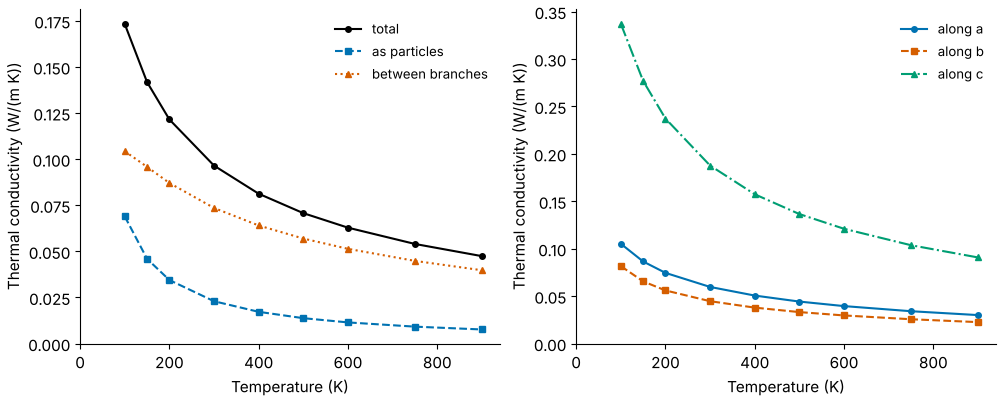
The lattice's thermal conductivity of S147, from the first run (on a mesh, with Lorentzian lines), as the mean over directions with its two parts (left), and in total along the conventional cell's axes (right).

### Which phonons carry it

| Frequency (THz) | Particle conductivity at 300 K (mW/(m K)) |
| --- | --- |
| 0.00 to 0.12 | 0.4 |
| 0.12 to 0.24 | 3.5 |
| 0.24 to 0.36 | 3.4 |
| 0.36 to 0.48 | 3.8 |
| 0.48 to 0.60 | 3.4 |
| 0.60 to 0.73 | 2.8 |
| 0.73 to 0.85 | 1.4 |
| 0.85 to 0.97 | 0.8 |
| 0.97 to 1.09 | 0.7 |
| 1.09 to 1.21 | 0.7 |
| 1.21 to 1.33 | 0.4 |
| 1.33 to 1.45 | 0.3 |
| 1.45 to 1.57 | 0.2 |
| 1.57 to 1.69 | 0.5 |
| 1.69 to 1.81 | 0.5 |
| 1.81 to 1.94 | 0.1 |
| 1.94 to 2.06 | 0.0 |
| 2.06 to 2.18 | 0.0 |
| 2.18 to 2.30 | 0.0 |
| 2.30 to 2.42 | 0.0 |

| Mean free path up to (nm) | Share of the particle conductivity |
| --- | --- |
| 0.060 | 0.5% |
| 0.12 | 2.5% |
| 0.24 | 10.8% |
| 0.48 | 30.7% |
| 0.96 | 56.5% |
| 1.9 | 77.0% |
| 3.9 | 87.6% |
| 7.7 | 93.3% |
| 15 | 97.7% |

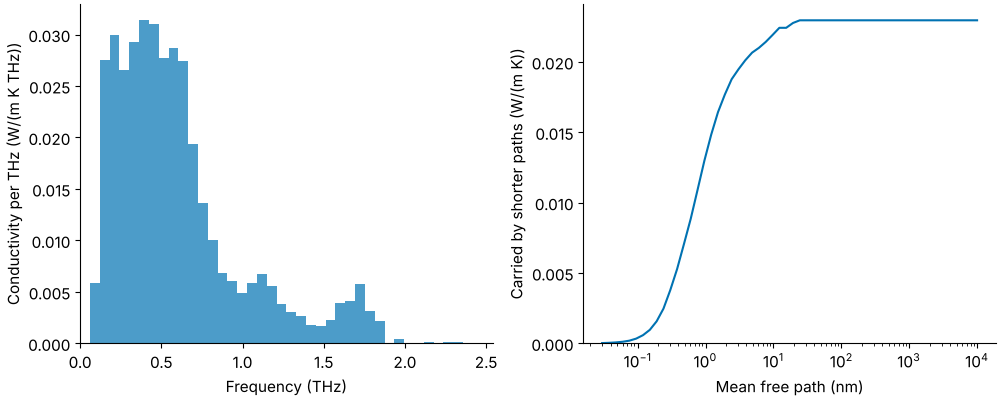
Which phonons of S147 carry the particle part of the conductivity at 300 K, by frequency (left) and accumulated over mean free path (right). Half of it comes from under 0.5 THz, and half from paths shorter than 0.81 nm.

Walls a distance L apart add a rate of about v/L to each mode. This is the mean conductivity with them, taking the terms between branches as unchanged, beside that of an isotopically pure crystal.

| T (K) | Large crystal | L = 10 nm | L = 30 nm | L = 100 nm | L = 1,000 nm | No isotopes |
| --- | --- | --- | --- | --- | --- | --- |
| 100 | 0.173 | 0.155 | 0.164 | 0.170 | 0.173 | 0.173 |
| 300 | 0.0965 | 0.0936 | 0.0952 | 0.0961 | 0.0965 | 0.0965 |
| 600 | 0.0629 | 0.0620 | 0.0625 | 0.0627 | 0.0628 | 0.0629 |

### Convergence

At 300 K, as means over directions in W/(m K):

| Run | Wave vectors | Range of the constants (Å) | As particles | Between branches | Total |
| --- | --- | --- | --- | --- | --- |
| Main | 1200 | 6.90 | 0.023 | 0.074 | 0.096 |
| Coarser mesh | 225 | 6.90 | 0.021 | 0.075 | 0.096 |
| Coarser mesh and shorter range | 225 | 5.65 | 0.040 | 0.092 | 0.133 |

The potential was tested against r²SCAN+rVV10 in a cell of 24 atoms of S147, at rest and with every atom moved at random by about 0.06 Å along each axis, one way and then the opposite way. The part of the forces that changes sign is harmonic, and the part that keeps its sign is anharmonic.

| Part | DFT's rms force (eV/Å) | The potential's over DFT's, by least squares | Rms miss |
| --- | --- | --- | --- |
| Harmonic | 0.0464 | 0.69 | 41% |
| Anharmonic | 0.0062 | 0.76 | 106% |

The runs' differences give an error bar on the mean at 300 K. Where the finer mesh gives more, what a mesh misses is taken to go as its spacing. The particle part goes as the harmonic constants to the power 3.5, over the square of the cubic ones, and the coherence roughly as the root of the harmonic ones. Scaling each set to match DFT's forces gives the last two rows.

| Source | Arithmetic | Change (W/(m K)) |
| --- | --- | --- |
| Mesh, carried on to an endless one | (0.096 − 0.096)/(∛(1200/225) − 1) | 0.000 |
| Range of the constants | 0.133 − 0.096 | 0.037 |
| The potential against DFT, in the particle part | 0.023 × (0.76²/0.69^3.5 − 1) | 0.026 |
| The potential against DFT, in the coherence | 0.074 × (1/√0.69 − 1) | 0.015 |

The root of the sum of their squares is 0.048 W/(m K).

A finite mesh misses the longest sound waves, and relaxation times treat collisions that keep the crystal momentum as if they resisted the flow. Both tend to make the value too low, and leaving out four-phonon scattering and defects makes it too high.

## The polymorph's values

At 300 K the mean is 0.10 ± 0.05 W/(m K). That bar is the mean's alone, and covers the mesh and the range of the third-order constants, and the potential's difference from DFT. It doesn't cover the harmonic supercell's size, four-phonon scattering, the shift of frequencies with temperature or defects, which may matter more.

At 300 K S147 conducts 0.0597, 0.0447 and 0.188 W/(m K) along its conventional axes a, b and c. Half of its particle part comes from mean free paths under 0.81 nm, and grains of 30 nm would bring the mean down to 0.0952 W/(m K).

In S147 a shorter range for the third-order constants changes the value by 39%, so it isn't converged in that range. In S147 the modes' widths at 300 K average 34% of their frequencies, counting none as over 100%, and modes wider than their frequency hold 0.1% of the heat capacity. The theory takes the widths to be small, so the value is far rougher than its bar. This is the lattice's part alone. If it is a metal, as in the DFT that relaxed it, the electrons carry heat too and scatter the phonons, and both are left out. For these phonons DFT's structure of S147 was relaxed afresh in PET-MAD, which changed it by 13.4% in volume and up to 0.68 Å in an atom's place. The phonons are those of the result, which can differ from the search's structure too. In S147 61% of the rms force at 100 K isn't harmonic, so its values at that temperature and above are rough. The values are for a perfect crystal, and assume that the phase survives at each temperature.


